# Inelastic neutron scattering: SrNb5Pt3, polymorph F1

SrNb5Pt3 is treated as an alloy, with no charges.

The phonons here are calculated in the learned interatomic potential that was used for the structure search.

A neutron that creates a phonon loses that phonon's energy, so the scattering at each momentum transfer Q maps the spectrum. For one mode of angular frequency ω and eigenvector e, the strength is |Σ b·exp(−Q·U·Q/2)·(Q·e)/√m|²·(n + 1)·ħ/(2ω). Σ runs over the primitive cell's N atoms, b is the natural element's coherent scattering length in pymatgen's table, U the atom's mean square displacement, m its mass and n the mode's occupation. The dynamical matrix is taken at Q with the atoms' positions in its phases, so e already holds the phase factor through which the atoms interfere. S(Q, E) is the sum of the strengths in an energy bin, averaged over the directions of Q, and divided by N and by the bin's width. Modes under 0.1 THz are left out.

Polymorph F1's values are those of ordering F1-1 (P1, 36 atoms) alone. It stands for 100% of the weight at 300 K, which is its own and that of any other orderings that weren't calculated and are assigned to it. It is periodic, so disorder among the sites isn't included.

## Polymorph F1

The phonons are the learned potential's, from a supercell of 2196 atoms. In each of 40 shells of Q, 0.25 1/Å thick, 100 vectors were drawn at random. The table gives S(Q, E) in thousandths of fm² per meV and atom, averaged over ranges of Q in 1/Å. Empty rows are skipped. Below the optical modes the scattering comes from few of the vectors, and is the least sure. Warming fills the low modes, but its thermal factor also weakens every one-phonon line, so the warm spectrum can lie under the cold one at high energies.

| Energy (meV) | 20 K, Q 0 to 2 | 20 K, Q 2 to 4 | 20 K, Q 4 to 6 | 20 K, Q 6 to 8 | 20 K, Q 8 to 10 | 300 K, Q 2 to 10 |
| --- | --- | --- | --- | --- | --- | --- |
| 0.0 to 0.8 | 0.0 | 0.0 | 3.2 | 0.0 | 5.7 | 20.0 |
| 0.8 to 1.6 | 0.1 | 11.5 | 2.5 | 4.5 | 31.5 | 100.2 |
| 1.6 to 2.5 | 0.1 | 3.8 | 19.0 | 14.8 | 60.7 | 165.5 |
| 2.5 to 3.3 | 0.2 | 17.6 | 5.6 | 26.8 | 60.3 | 152.1 |
| 3.3 to 4.1 | 0.3 | 10.1 | 17.7 | 75.1 | 117.8 | 260.4 |
| 4.1 to 4.9 | 0.9 | 27.2 | 56.3 | 119.0 | 192.0 | 393.7 |
| 4.9 to 5.7 | 1.0 | 28.5 | 64.5 | 115.1 | 182.4 | 351.8 |
| 5.7 to 6.6 | 2.6 | 42.8 | 118.4 | 196.4 | 313.9 | 535.4 |
| 6.6 to 7.4 | 3.2 | 52.9 | 140.7 | 260.1 | 371.9 | 597.8 |
| 7.4 to 8.2 | 3.1 | 52.2 | 124.5 | 228.2 | 364.5 | 509.8 |
| 8.2 to 9.0 | 3.2 | 43.7 | 117.6 | 214.2 | 341.3 | 441.4 |
| 9.0 to 9.9 | 2.6 | 43.3 | 111.7 | 209.3 | 305.9 | 388.7 |
| 9.9 to 10.7 | 3.8 | 57.2 | 142.0 | 282.5 | 419.6 | 490.5 |
| 10.7 to 11.5 | 4.1 | 58.6 | 154.9 | 274.9 | 434.9 | 481.2 |
| 11.5 to 12.3 | 3.4 | 42.4 | 113.6 | 217.9 | 324.5 | 351.3 |
| 12.3 to 13.1 | 2.9 | 27.3 | 72.3 | 145.3 | 231.0 | 228.9 |
| 13.1 to 14.0 | 1.8 | 15.8 | 43.6 | 76.0 | 128.9 | 117.9 |
| 14.0 to 14.8 | 2.6 | 23.4 | 59.9 | 110.7 | 169.1 | 161.3 |
| 14.8 to 15.6 | 2.2 | 20.7 | 49.6 | 88.1 | 138.4 | 126.9 |
| 15.6 to 16.4 | 1.9 | 14.7 | 40.5 | 70.6 | 118.2 | 100.1 |
| 16.4 to 17.2 | 2.1 | 18.2 | 50.7 | 94.8 | 139.7 | 123.2 |
| 17.2 to 18.1 | 1.9 | 20.0 | 58.1 | 104.8 | 162.5 | 135.8 |
| 18.1 to 18.9 | 2.7 | 24.8 | 69.3 | 129.7 | 183.9 | 155.7 |
| 18.9 to 19.7 | 3.2 | 25.4 | 68.5 | 125.3 | 199.6 | 154.1 |
| 19.7 to 20.5 | 3.4 | 25.4 | 70.2 | 138.8 | 208.9 | 158.9 |
| 20.5 to 21.3 | 3.8 | 24.6 | 72.2 | 127.0 | 207.1 | 151.6 |
| 21.3 to 22.2 | 3.6 | 21.3 | 54.0 | 102.9 | 174.3 | 119.8 |
| 22.2 to 23.0 | 3.6 | 18.4 | 55.0 | 104.4 | 155.7 | 112.5 |
| 23.0 to 23.8 | 3.9 | 17.8 | 50.2 | 101.4 | 149.0 | 106.6 |
| 23.8 to 24.6 | 3.4 | 15.2 | 41.1 | 88.0 | 139.9 | 93.5 |
| 24.6 to 25.4 | 3.3 | 14.5 | 40.4 | 81.4 | 130.4 | 86.0 |
| 25.4 to 26.3 | 2.8 | 11.4 | 31.9 | 62.0 | 99.2 | 65.2 |
| 26.3 to 27.1 | 3.2 | 12.2 | 32.0 | 68.7 | 104.6 | 68.7 |
| 27.1 to 27.9 | 2.6 | 9.6 | 27.2 | 49.4 | 94.1 | 56.3 |
| 27.9 to 28.7 | 3.4 | 12.1 | 30.0 | 58.4 | 102.5 | 62.5 |
| 28.7 to 29.6 | 3.7 | 13.3 | 36.1 | 65.0 | 112.4 | 69.5 |
| 29.6 to 30.4 | 3.7 | 11.8 | 30.2 | 55.1 | 100.5 | 59.6 |
| 30.4 to 31.2 | 1.4 | 4.8 | 11.6 | 20.6 | 36.6 | 22.0 |
| 31.2 to 32.0 | 0.3 | 1.0 | 2.3 | 3.8 | 7.9 | 4.4 |

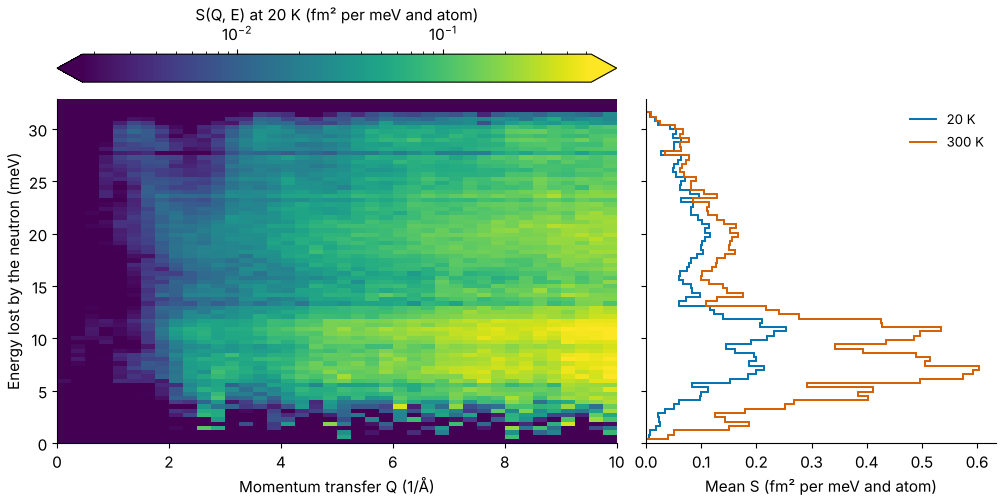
The coherent one-phonon scattering by a powder of F1 at 20 K (left, on a logarithmic scale), and its mean over Q from 2 to 10 1/Å at two temperatures (right). The speckle comes from sampling 100 vectors in each shell of Q.

These are the peaks of the mean spectrum at 20 K. A peak is a bin, 0.41 meV wide, that stands over three combined standard errors above the dip between it and any higher one. The search starts after the first bin that lies wholly above 0.1 THz, and at most the ten highest are listed.

| Energy (meV) | THz | S (fm² per meV and atom) | Standard error of S over ten batches of directions |
| --- | --- | --- | --- |
| 7.2 | 1.74 | 0.2138 | ±0.0043 |
| 10.9 | 2.63 | 0.2543 | ±0.0055 |
| 14.2 | 3.42 | 0.0983 | ±0.0022 |
| 19.9 | 4.81 | 0.1155 | ±0.0032 |
| 23.6 | 5.71 | 0.0963 | ±0.0015 |
| 25.2 | 6.10 | 0.0709 | ±0.0024 |
| 27.3 | 6.60 | 0.0627 | ±0.0025 |
| 28.9 | 7.00 | 0.0638 | ±0.0019 |

## Limits

The bars cover the sampling alone. Incoherent scattering, absorption, scattering by several phonons and the modes' widths are left out, as is which Q and E an instrument can reach.
